# Band edges against the vacuum: Ca2Mn2Al6Fe5HgO20, polymorph F1

The nominal charges in Ca2Mn2Al6Fe5HgO20 are Ca +2, Mn +3, Al +3, Fe +2, Hg +2 and O -2.

## Set-up

The slabs are cut from F1-2, the ordering of polymorph F1 that stands for the most weight at 300 K, 95%. Some spins start up and the others down, as in the lowest order that fits the crystal's cell. No other order or filling of the orbitals was tried in the slabs. U is 2.9 eV on Mn and 2.9 eV on Fe, as calculated for this crystal. The crystal's cell and atoms were relaxed without U, and are kept. The slabs are those of the surface energies, with the same indices.

A crystal's levels have no zero of their own, so a slab ties them to the vacuum. A thin slab's own levels are moved by its faces and by confinement, so the crystal's edges are carried into it instead, by the potential at the cores of the atoms in its middle. The ionisation energy runs from the valence top to the vacuum, and the electron affinity from the conduction bottom. Both depend on the face, through its dipole.

## The crystal

In r²SCAN+rVV10+U on a 4×4×2 mesh, VASP printed the potential at each atom's core, and the levels at the k-points of the two edges:

```
 average (electrostatic) potential at core
       1-117.5216       2-117.0785       3-118.1019       4-118.0526       5-117.8216
       6-117.4160       7-117.3021       8-117.1637       9-118.4553      10-117.7983
      11-117.5136      12-117.2616      13-117.2184      14-117.4853      15-118.1880
      16-117.2382      17-117.5325      18-117.5537      19-118.0459      20-117.8839
      21 -75.2239      22 -75.7435      23 -75.6620      24 -75.5353      25 -75.7464
      26 -75.7489      27 -97.0156      28 -97.5551      29 -91.7555      30 -91.4765
      31 -92.1296      32 -92.5223      33 -90.0279      34 -92.5095      35 -92.6137
      36 -93.7656

 spin component 1
 k-point    11 :       0.0000    0.0000    0.5000
  band No.  band energies     occupation 
    139       5.2839      1.00000
    140       5.7198      1.00000
    141       5.8610      1.00000
    142       6.8982      0.00000
    143       6.9672      0.00000
    144       7.2469      0.00000
```

The highest filled level is 5.861 eV and the lowest empty one 6.898, on the crystal's own zero. The gap on this mesh is 1.037 eV.

## The (001) face

The slab has 36 atoms in 1 repeat of the crystal, and as cut is 12.7 Å thick. No thicker one was run in DFT.

This is VASP's electrostatic energy of an electron, averaged over planes, on the slab's own zero. Each pair is a height above the slab's middle in Å and the energy in eV.

```
−13.37 4.529; −12.87 4.530; −12.37 4.530; −11.87 4.531; −11.37 4.532; −10.87 4.534; −10.37 4.535; −9.87 4.537; −9.37 4.537; −8.87 4.537; −8.37 4.530; −7.87 4.499; −7.37 4.369; −6.87 3.802; −6.37 1.179; −5.87 −8.265; −5.37 −12.704; −4.87 −9.527; −4.37 −2.641; −3.87 −0.889; −3.37 −8.664; −2.87 −9.849; −2.37 −6.600; −1.87 −10.232; −1.37 −4.719; −0.87 −8.329; −0.37 −5.792; 0.13 −3.717; 0.63 −4.530; 1.13 −2.568; 1.63 −7.307; 2.13 −5.090; 2.63 −5.735; 3.13 −8.737; 3.63 −6.645; 4.13 −8.213; 4.63 −1.055; 5.13 0.552; 5.63 −1.886; 6.13 −4.998; 6.63 −2.386; 7.13 1.514; 7.63 5.024; 8.13 6.149; 8.63 6.420; 9.13 6.486; 9.63 6.502; 10.13 6.505; 10.63 6.506; 11.13 6.506; 11.63 6.505; 12.13 6.505; 12.63 6.504; 13.13 6.504
```

The vacuum level, read 1.5 Å from the cell's edge, is 4.530 eV below the slab and 6.504 above it. It changes by 0.002 eV over the next 0.7 Å inward.

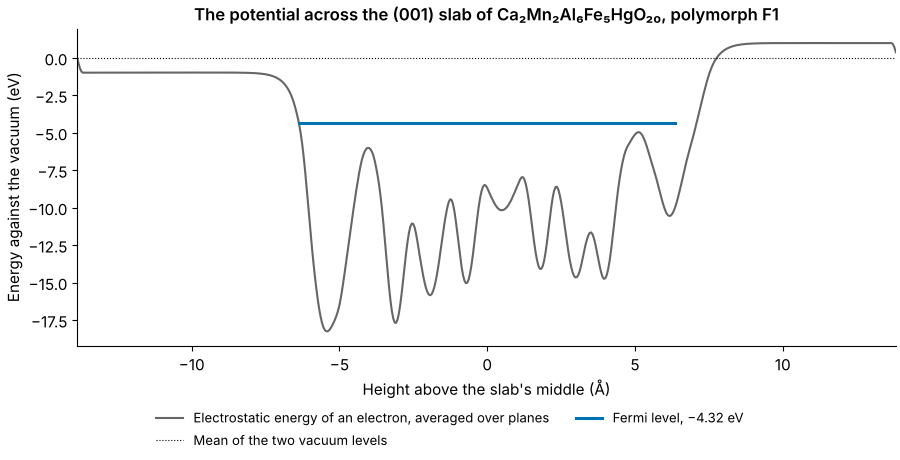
The potential across the (001) slab in r²SCAN+rVV10+U, with its Fermi level. The step at the cell's edge is the dipole correction.

At each point of the relaxation the driver returned the mean vacuum level and the held cores' mean potential, in eV.

| Point | Vacuum | Cores | Difference |
| --- | --- | --- | --- |
| 1 | 5.424 | −110.639 | 116.063 |
| 2 | 5.517 | −110.759 | 116.276 |
| 3 | 5.521 | −110.869 | 116.390 |

```
 E-fermi :   1.2014     XC(G=0):  -6.2576     alpha+bet : -7.0134
```

The slab's Fermi level is 1.201 eV, so its work function is 3.33 and 5.30 eV below and above. The crystal has a gap and this slab has none, so the face's own states hold the Fermi level, and it gives no band edges.

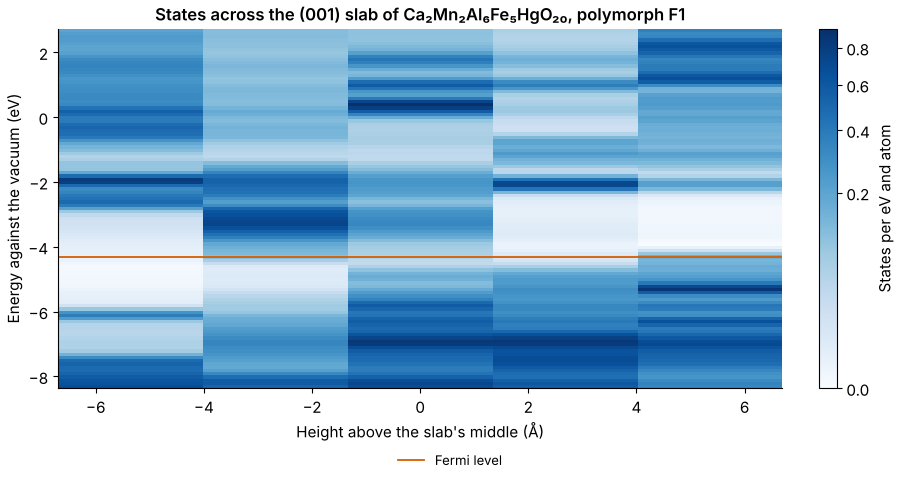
The density of states in slices across the (001) slab in r²SCAN+rVV10+U, counting only what lies within the atoms' spheres, with each atom shared between its two nearest slices. It comes from a 5×5×1 mesh with each level broadened by a Gaussian of 0.1 eV, so edges are blurred and a wide band can show false dips. The colour scale is stretched at its low end, so that faint states show.

## Limits

The faces are clean and in vacuum. Water, adsorbates or another termination add dipoles, which would move these levels. Spin–orbit coupling is left out, and would move an edge that lies on a heavy element. An edge that lies in a shell with a U moves with that U, whose own error isn't in the bar, and multiplets are left out. (001) gives no band edges, since its slab has no gap, so the face's own states set the potential inside it.
